# Work function: LuGa2W3, polymorph S2

The slabs' levels are VASP's, in r²SCAN+rVV10.

LuGa2W3 is treated as an alloy, with no charges.

## Set-up

The slabs are cut from polymorph S2, as DFT relaxed it. The slabs are those of the surface energies, with the same indices.

As it is calculated here, without spin or U, the crystal is a metal, so it has a work function and no band edges. That is the energy from the Fermi level to the vacuum just outside a face.

## The (010) face

The slab has 24 atoms in 1 repeat of the crystal, and as cut is 12.6 Å thick. No thicker one was run in DFT.

This is VASP's electrostatic energy of an electron, averaged over planes, on the slab's own zero. Each pair is a height above the slab's middle in Å and the energy in eV.

```
−13.42 7.319; −12.92 7.319; −12.42 7.318; −11.92 7.318; −11.42 7.317; −10.92 7.316; −10.42 7.314; −9.92 7.310; −9.42 7.301; −8.92 7.277; −8.42 7.197; −7.92 6.927; −7.42 6.001; −6.92 2.729; −6.42 −4.728; −5.92 −7.384; −5.42 −6.913; −4.92 −2.863; −4.42 0.457; −3.92 0.020; −3.42 −2.785; −2.92 −8.017; −2.42 −4.221; −1.92 0.046; −1.42 −9.728; −0.92 −18.704; −0.42 −11.973; 0.08 −0.729; 0.58 −4.213; 1.08 −16.891; 1.58 −16.831; 2.08 −4.119; 2.58 −0.710; 3.08 −12.086; 3.58 −18.722; 4.08 −9.456; 4.58 0.579; 5.08 −3.233; 5.58 −8.733; 6.08 −4.108; 6.58 0.066; 7.08 1.949; 7.58 4.241; 8.08 5.210; 8.58 5.591; 9.08 5.738; 9.58 5.795; 10.08 5.816; 10.58 5.824; 11.08 5.828; 11.58 5.829; 12.08 5.829; 12.58 5.830; 13.08 5.830; 13.58 5.830
```

The vacuum level, read 1.5 Å from the cell's edge, is 7.318 eV below the slab and 5.830 above it. It changes by 0.001 eV over the next 0.7 Å inward.

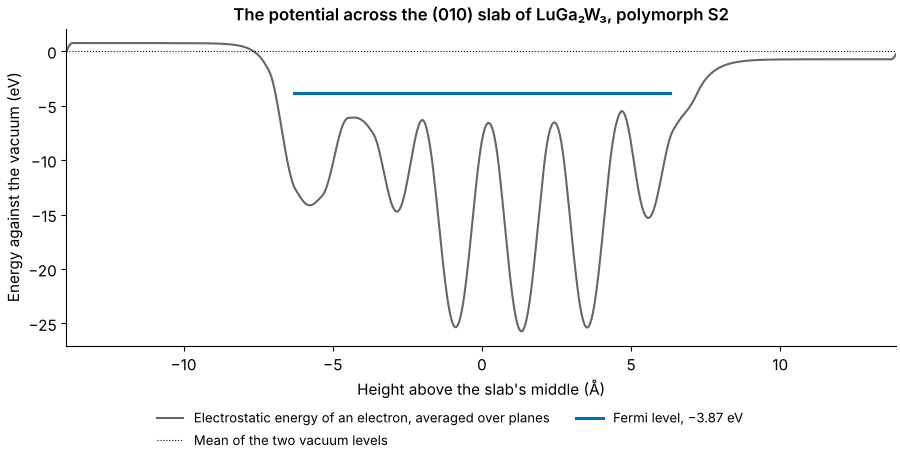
The potential across the (010) slab in r²SCAN+rVV10, with its Fermi level. The step at the cell's edge is the dipole correction.

At each point of the relaxation the driver returned the mean vacuum level and the Fermi level, in eV.

| Point | Vacuum | Fermi level | Difference |
| --- | --- | --- | --- |
| 1 | 6.588 | 2.687 | 3.901 |
| 2 | 6.574 | 2.700 | 3.874 |

```
 E-fermi :   2.7002     XC(G=0):  -7.8040     alpha+bet : -8.1599
```

The slab's Fermi level is 2.700 eV, so its work function is 4.62 and 3.13 eV below and above.

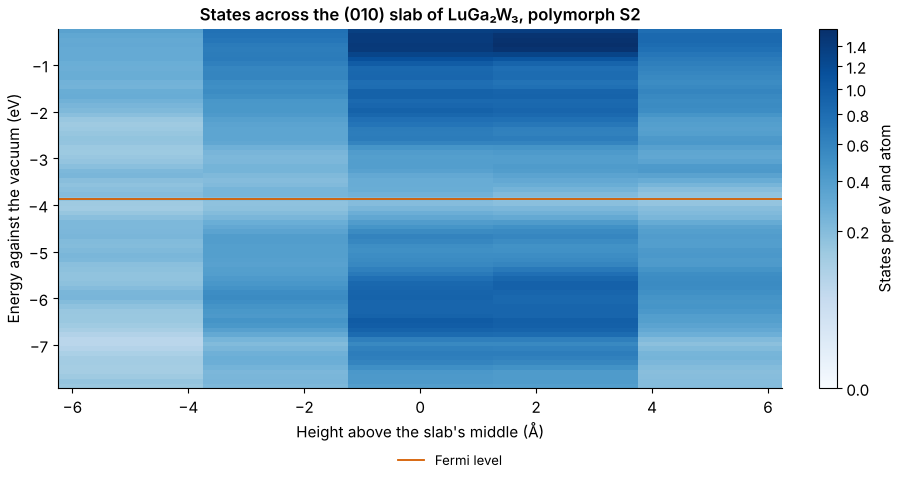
The density of states in slices across the (010) slab in r²SCAN+rVV10, counting only what lies within the atoms' spheres, with each atom shared between its two nearest slices. It comes from a 11×8×1 mesh with each level broadened by a Gaussian of 0.1 eV, so edges are blurred and a wide band can show false dips. The colour scale is stretched at its low end, so that faint states show.

To test the mesh, the starting geometry of (010) is run on 11×8×1 and on 15×10×1. The Fermi level and the planar averages, on each in turn:

```
 E-fermi :   2.6872     XC(G=0):  -7.7886     alpha+bet : -8.1614

−12.42 7.330; −10.92 7.330; −9.42 7.318; −7.92 6.768; −6.42 −5.257; −4.92 −3.476; −3.42 −2.780; −1.92 0.083; −0.42 −11.984; 1.08 −16.898; 2.58 −0.960; 4.08 −9.118; 5.58 −8.664; 7.08 2.208; 8.58 5.632; 10.08 5.835; 11.58 5.845; 13.08 5.846

 E-fermi :   2.6874     XC(G=0):  -7.8008     alpha+bet : -8.1614

−12.42 7.332; −10.92 7.329; −9.42 7.315; −7.92 6.766; −6.42 −5.255; −4.92 −3.474; −3.42 −2.781; −1.92 0.081; −0.42 −11.986; 1.08 −16.899; 2.58 −0.962; 4.08 −9.121; 5.58 −8.666; 7.08 2.208; 8.58 5.635; 10.08 5.838; 11.58 5.848; 13.08 5.849
```

The work function is 6.588 − (2.687) = 3.901 eV on the first, and 6.590 − (2.687) = 3.903 on the second.

## Result and limits

In r²SCAN+rVV10 the work function is 4.62 and 3.13 eV on the two sides of (010). On (010) a finer mesh changes it by 0.00 eV. Where a face was relaxed in DFT, its error bar adds that to its last step's change in quadrature, and leaves out the slab's thickness and the functional. The faces are clean and in vacuum. Water, adsorbates or another termination add dipoles, which would move these levels. Spin–orbit coupling is left out.
